# Growing a film: the amorphous limit and substrates: Ba5MgZnFeAgBr18, polymorph F1

The nominal charges in Ba5MgZnFeAgBr18 are Ba +2, Mg +2, Zn +2, Fe +2, Ag +2 and Br -1.

Five copies of S1, of 108 atoms each, were melted in the learned potential at 2000 K, which is superheated and no melting point, and held there for 8 ps. Each liquid was relaxed as it stood, and also cooled from 1500 to 400 K at 34.4 K/ps and then relaxed.

To melt it, the crystal was expanded and heated in steps. The slowest element's mean square displacement in each step, as the median of the five, and then in each held liquid over its second half:
```
1200 K  1.18 Å²
1600 K  3.65 Å²
2000 K  7.15 Å²
in the liquids: 6.2 10.8 8.2 8.2 8.9 Å²
```

Energies in meV/atom at 0 K. Strongest Bragg peak (S1 has 0.57; above 0.5 not counted as a glass). Share of the nominal anions bonded to another one.
```
melt  quench   E - E(S1)  V/V(S1)  Bragg peak  paired anions
   1  at once      +58.3     1.12        0.16           0.04
   2  at once      +64.5     1.12        0.14           0.03
   3  at once      +63.0     1.12        0.16           0.04
   4  at once      +47.7     1.09        0.14           0.04
   5  at once      +67.0     1.09        0.17           0.07
   1  cooled       +56.3     1.10        0.18           0.08
   2  cooled       +48.5     1.11        0.17           0.04
   3  cooled       +30.5     1.07        0.15           0.04
   4  cooled       +52.5     1.15        0.20           0.04
   5  cooled       +49.5     1.12        0.13           0.06
at once: 5 glasses, lowest +47.7, mean +60.1, standard deviation 7.6
cooled: 5 glasses, lowest +30.5, mean +47.5, standard deviation 10.0
```

The samples are small and were cooled in picoseconds, so a real amorphous film would lie lower, and the limit is an upper bound. The standard deviation is between melts, and leaves out the error of the potential. Only lattices were compared, with nothing calculated of the interface or of reactions at it. Matches in large cells often arise by chance. The potential's own check rates its energies of these glasses as unusually uncertain.

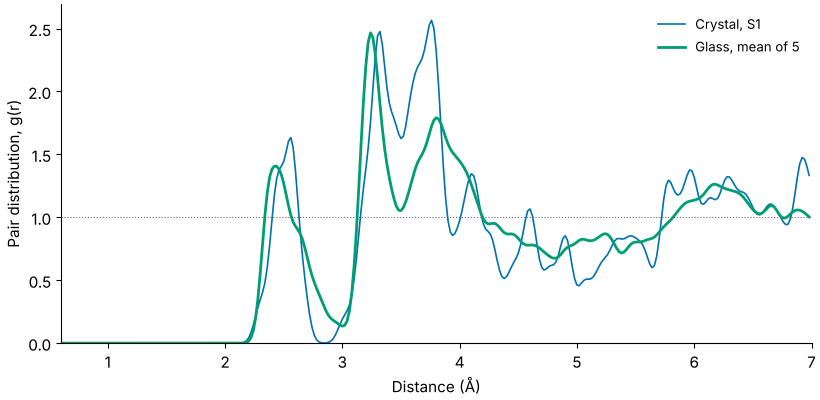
The pair distribution of all atoms in S1 and in the cooled glasses, broadened by 0.05 Å.

Each close polymorph's matches follow. Planes are indexed in the conventional cell on the first line, and a positive strain stretches the film.

```
F1: P1, a b c 9.176 9.642 9.772, angles 100.5 98.6 95.7, from DFT, at this ordering's positions with shared sites taken as one
substrate  face        film plane  cells, film:substrate  area (Å²)  film's strains (%)
CdTe       (1 1 1)     (0 1 -1)                      1:6      110.6  +0.68 -1.69
Al2O3      (0 0 0 1)   (1 0 -1)                      1:6      117.2  +2.64 -1.81
substrates that match: 2 of 29
```

```
S23: P1, a b c 9.667 9.735 18.673, angles 97.4 99.7 99.8, from DFT
substrates that match: 0 of 29
```

```
S32: P1, a b c 9.773 9.810 10.017, angles 78.5 87.6 65.1, from DFT
substrate  face        film plane  cells, film:substrate  area (Å²)  film's strains (%)
Pt         (1 1 1)     (0 1 0)                      1:15      100.2  +2.50 -0.01
KCl        (0 0 1)     (0 1 0)                       1:5       97.0  +2.05 -2.77
BaF2       (0 0 1)     (0 1 1)                       1:6      114.1  +0.05 -2.63
substrates that match: 3 of 29
```

```
S40: P1, a b c 9.409 9.589 9.642, angles 80.5 88.3 87.6, from DFT
substrates that match: 0 of 29
```

```
F2: P1, a b c 12.580 13.220 13.339, angles 90.5 116.2 117.5, from DFT, at this ordering's positions with shared sites taken as one
substrates that match: 0 of 29
```

```
F2-5: P1, a b c 12.554 13.236 13.292, angles 90.4 115.9 118.0, from DFT
substrates that match: 0 of 29
```

```
S28: P1, a b c 12.744 13.196 13.201, angles 89.7 63.8 62.0, from DFT
substrates that match: 0 of 29
```

```
S147: P1, a b c 9.789 9.838 10.079, angles 63.8 89.0 79.4, from DFT
substrate  face        film plane  cells, film:substrate  area (Å²)  film's strains (%)
KCl        (0 0 1)     (0 1 0)                       1:5       97.0  +0.87 -2.48
Pt         (1 1 1)     (0 1 0)                      1:15      100.2  +2.65 -1.01
substrates that match: 2 of 29
```

```
S43: P1, a b c 12.641 13.209 13.253, angles 90.0 64.4 61.7, from DFT
substrates that match: 0 of 29
```

```
S193: P1, a b c 8.749 9.847 10.282, angles 94.8 92.2 91.5, from DFT
substrate  face        film plane  cells, film:substrate  area (Å²)  film's strains (%)
Au         (1 1 1)     (0 0 1)                      1:12       87.5  +2.65 -1.04
Cu         (1 1 1)     (0 0 1)                      1:16       87.8  +2.86 -0.84
LiNbO3     (0 0 0 1)   (0 1 0)                       1:4       90.6  +2.59 -1.71
MgO        (1 1 1)     (0 1 0)                      1:12       91.1  +2.83 -1.48
substrates that match: 4 of 29
```

```
S361: P1, a b c 9.359 9.423 9.803, angles 91.1 93.3 94.7, from DFT
substrates that match: 0 of 29
```

Those substrates' conventional cells, in Å, as relaxed in r²SCAN+rVV10:
```
CdTe     F-43m     6.523 6.523 6.523
Al2O3    R-3c      4.750 4.750 12.962
Pt       Fm-3m     3.929 3.929 3.929
KCl      Fm-3m     6.230 6.230 6.230
BaF2     Fm-3m     6.166 6.166 6.166
Au       Fm-3m     4.103 4.103 4.103
Cu       Fm-3m     3.561 3.561 3.561
LiNbO3   R3c       5.115 5.115 13.844
MgO      Fm-3m     4.187 4.187 4.187
```
